# Inelastic neutron scattering: RbMgAuBr4, polymorph S3

The nominal charges in RbMgAuBr4 are Rb +1, Mg +2, Au +1 and Br -1.

The phonons here are calculated in the learned interatomic potential that was used for the structure search.

A neutron that creates a phonon loses that phonon's energy, so the scattering at each momentum transfer Q maps the spectrum. For one mode of angular frequency ω and eigenvector e, the strength is |Σ b·exp(−Q·U·Q/2)·(Q·e)/√m|²·(n + 1)·ħ/(2ω). Σ runs over the primitive cell's N atoms, b is the natural element's coherent scattering length in pymatgen's table, U the atom's mean square displacement, m its mass and n the mode's occupation. The dynamical matrix is taken at Q with the atoms' positions in its phases, so e already holds the phase factor through which the atoms interfere. S(Q, E) is the sum of the strengths in an energy bin, averaged over the directions of Q, and divided by N and by the bin's width. Modes under 0.1 THz are left out.

## Polymorph S3

The phonons are the learned potential's, from a supercell of 1456 atoms. In each of 40 shells of Q, 0.25 1/Å thick, 100 vectors were drawn at random. The table gives S(Q, E) in thousandths of fm² per meV and atom, averaged over ranges of Q in 1/Å. Empty rows are skipped. Below the optical modes the scattering comes from few of the vectors, and is the least sure. Warming fills the low modes, but its thermal factor also weakens every one-phonon line, so the warm spectrum can lie under the cold one at high energies.

| Energy (meV) | 20 K, Q 0 to 2 | 20 K, Q 2 to 4 | 20 K, Q 4 to 6 | 20 K, Q 6 to 8 | 20 K, Q 8 to 10 | 300 K, Q 2 to 10 |
| --- | --- | --- | --- | --- | --- | --- |
| 0.0 to 1.1 | 3.2 | 20.4 | 50.8 | 64.7 | 118.2 | 274.1 |
| 1.1 to 2.1 | 8.3 | 90.4 | 226.0 | 361.2 | 576.2 | 860.3 |
| 2.1 to 3.2 | 10.0 | 115.6 | 285.4 | 483.6 | 705.0 | 873.1 |
| 3.2 to 4.2 | 12.7 | 132.1 | 340.0 | 571.3 | 838.0 | 891.5 |
| 4.2 to 5.3 | 13.5 | 128.2 | 302.7 | 511.5 | 787.5 | 681.5 |
| 5.3 to 6.3 | 11.7 | 100.0 | 258.5 | 465.2 | 664.5 | 513.3 |
| 6.3 to 7.4 | 12.2 | 96.2 | 252.0 | 427.8 | 642.0 | 436.8 |
| 7.4 to 8.4 | 11.1 | 91.0 | 227.8 | 403.9 | 587.0 | 371.6 |
| 8.4 to 9.5 | 9.5 | 76.9 | 194.1 | 351.5 | 503.8 | 304.8 |
| 9.5 to 10.5 | 8.1 | 59.8 | 155.6 | 272.7 | 406.4 | 222.1 |
| 10.5 to 11.6 | 9.0 | 65.5 | 157.1 | 285.5 | 434.1 | 227.1 |
| 11.6 to 12.6 | 7.4 | 55.4 | 141.9 | 246.2 | 365.1 | 193.8 |
| 12.6 to 13.7 | 4.4 | 38.1 | 102.3 | 174.7 | 255.5 | 137.9 |
| 13.7 to 14.7 | 3.0 | 28.1 | 72.4 | 129.1 | 196.5 | 101.2 |
| 14.7 to 15.8 | 2.2 | 19.6 | 49.1 | 94.6 | 137.2 | 69.0 |
| 15.8 to 16.8 | 0.5 | 5.3 | 16.3 | 26.6 | 39.3 | 19.9 |
| 16.8 to 17.9 | 2.1 | 13.1 | 31.5 | 61.5 | 86.6 | 40.9 |
| 17.9 to 18.9 | 1.8 | 11.6 | 30.8 | 58.4 | 85.0 | 38.9 |
| 18.9 to 20.0 | 1.2 | 6.8 | 17.8 | 29.0 | 42.5 | 20.1 |
| 20.0 to 21.0 | 2.6 | 10.1 | 26.8 | 45.8 | 74.5 | 31.1 |
| 21.0 to 22.1 | 1.6 | 9.1 | 21.8 | 37.4 | 54.0 | 18.1 |
| 22.1 to 23.1 | 0.6 | 2.9 | 9.6 | 15.3 | 16.7 | 8.9 |
| 23.1 to 24.2 | 1.7 | 8.1 | 19.1 | 36.1 | 56.5 | 22.1 |
| 24.2 to 25.2 | 1.9 | 12.4 | 31.1 | 58.1 | 81.9 | 23.2 |
| 25.2 to 26.3 | 1.7 | 8.9 | 22.4 | 46.6 | 61.0 | 20.7 |
| 26.3 to 27.3 | 0.5 | 2.4 | 5.9 | 9.6 | 14.2 | 5.7 |
| 27.3 to 28.4 | 0.3 | 1.7 | 3.4 | 6.7 | 10.9 | 3.8 |
| 28.4 to 29.5 | 2.2 | 9.2 | 24.6 | 45.7 | 66.8 | 21.5 |
| 29.5 to 30.5 | 2.2 | 9.1 | 25.8 | 49.1 | 67.1 | 20.5 |
| 30.5 to 31.6 | 1.9 | 7.0 | 20.7 | 41.7 | 56.1 | 15.5 |
| 31.6 to 32.6 | 1.1 | 5.5 | 13.6 | 22.8 | 35.7 | 12.7 |
| 32.6 to 33.7 | 1.8 | 9.2 | 24.5 | 40.8 | 60.4 | 21.6 |
| 33.7 to 34.7 | 2.0 | 11.2 | 28.1 | 51.3 | 77.5 | 25.9 |
| 34.7 to 35.8 | 0.2 | 1.0 | 3.0 | 5.1 | 6.9 | 2.5 |
| 35.8 to 36.8 | 1.3 | 7.4 | 19.6 | 35.7 | 49.3 | 17.4 |
| 36.8 to 37.9 | 0.7 | 4.3 | 10.7 | 20.5 | 31.7 | 9.8 |
| 37.9 to 38.9 | 0.1 | 0.3 | 0.9 | 1.6 | 3.2 | 0.8 |
| 38.9 to 40.0 | 0.0 | 0.2 | 0.6 | 1.2 | 1.5 | 0.5 |
| 40.0 to 41.0 | 0.0 | 0.1 | 0.1 | 0.2 | 0.5 | 0.1 |

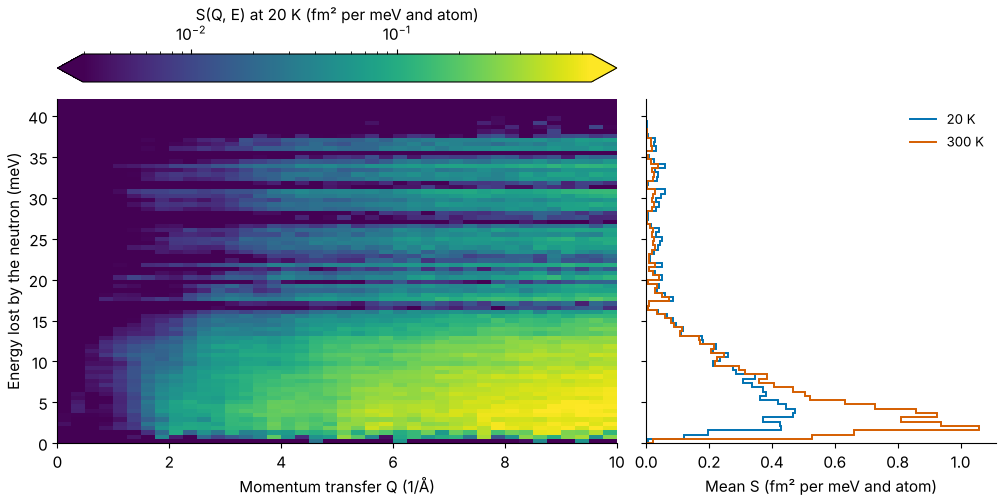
The coherent one-phonon scattering by a powder of S3 at 20 K (left, on a logarithmic scale), and its mean over Q from 2 to 10 1/Å at two temperatures (right). The speckle comes from sampling 100 vectors in each shell of Q.

These are the peaks of the mean spectrum at 20 K. A peak is a bin, 0.53 meV wide, that stands over three combined standard errors above the dip between it and any higher one. The search starts after the first bin that lies wholly above 0.1 THz, and at most the ten highest are listed.

| Energy (meV) | THz | S (fm² per meV and atom) | Standard error of S over ten batches of directions |
| --- | --- | --- | --- |
| 1.8 | 0.45 | 0.4293 | ±0.0173 |
| 3.9 | 0.95 | 0.4746 | ±0.0097 |
| 8.2 | 1.97 | 0.3459 | ±0.0072 |
| 10.8 | 2.61 | 0.2597 | ±0.0033 |
| 13.9 | 3.37 | 0.1184 | ±0.0016 |
| 17.6 | 4.26 | 0.0866 | ±0.0020 |
| 20.2 | 4.90 | 0.0502 | ±0.0013 |
| 21.8 | 5.28 | 0.0514 | ±0.0014 |
| 30.8 | 7.44 | 0.0593 | ±0.0012 |
| 33.9 | 8.20 | 0.0596 | ±0.0014 |

## Limits

As a test, six supercells were drawn from the harmonic phonons' own distribution of displacements, with zero-point motion. This is the rms force that the harmonic constants miss in them, as a share of the whole, at the first of 100, 300 and 600 K where it passes 40%. The test's supercell is smaller than the phonons', and has harmonic constants of its own. A large share need not shift an element's mean frequency much.

| T (K) | All atoms of S3 | Mg | Br | Rb | Au |
| --- | --- | --- | --- | --- | --- |
| 300 | 33% | 35% | 32% | 43% | 30% |
| 600 | 52% | 57% | 50% | 63% | 46% |

The bars cover the sampling alone. Incoherent scattering, absorption, scattering by several phonons and the modes' widths are left out, as is which Q and E an instrument can reach. In S3 52% of the rms force at 600 K isn't harmonic, so its values at that temperature and above are rough. For Rb in S3 43% of the rms force isn't harmonic at 300 K, so that element's motion is rough from there. No separate long-range electric term is added to the phonons, so the splitting of longitudinal from transverse optical modes is missing at Γ and rough near it.
